# Raman spectrum: Se4Si3Cl4, polymorph S1

The nominal charges in Se4Si3Cl4 are Se +4, Si -4 and Cl -1.

## The Raman tensors

A vibration scatters light if it changes the polarisability. The modes are from r²SCAN+rVV10. Third-order perturbation theory in r²SCAN, in our DFT code, gives how a shift of each atom changes the cell's polarisability. It also gives an estimate of its own error.

It returned these slopes of the polarisability in Å², for a shift of each atom along each axis, and 0.341 Å² as its estimate of any one's error. They were then made to sum to zero over the atoms, and averaged over the symmetry.

| Atom | Shift | xx | yy | zz | yz | xz | xy |
| --- | --- | --- | --- | --- | --- | --- | --- |
| Si1 | x | -2.4586 | -4.0048 | 0.5928 | 0.3206 | -0.0637 | -0.5424 |
| Si1 | y | 3.7237 | 4.0237 | -0.3202 | -0.0064 | -0.9952 | 1.1543 |
| Si1 | z | -2.9066 | -1.5701 | -1.4601 | 0.4210 | -0.0688 | -2.0621 |
| Si2 | x | -2.3317 | -3.4778 | 0.4756 | -0.1367 | 0.2487 | 0.4882 |
| Si2 | y | -3.5850 | -4.4475 | 0.3227 | -0.2647 | 0.9503 | 1.1942 |
| Si2 | z | -2.3463 | -1.5482 | -1.4769 | -0.5620 | -0.0898 | 2.3208 |
| Si3 | x | 0.9638 | -0.9298 | -0.5336 | 0.2404 | 0.5708 | -0.1915 |
| Si3 | y | 0.0110 | 0.1054 | 0.6968 | 0.9870 | -0.0741 | -0.6433 |
| Si3 | z | 0.4862 | 0.6291 | -1.9011 | -0.0043 | -0.3202 | 0.1300 |
| Si4 | x | -0.9638 | 0.9298 | 0.5336 | -0.2404 | -0.5708 | 0.1915 |
| Si4 | y | -0.0110 | -0.1054 | -0.6968 | -0.9870 | 0.0741 | 0.6433 |
| Si4 | z | -0.4862 | -0.6291 | 1.9011 | 0.0043 | 0.3202 | -0.1300 |
| Si5 | x | 2.4586 | 4.0048 | -0.5928 | -0.3206 | 0.0637 | 0.5424 |
| Si5 | y | -3.7237 | -4.0237 | 0.3202 | 0.0064 | 0.9952 | -1.1543 |
| Si5 | z | 2.9066 | 1.5701 | 1.4601 | -0.4210 | 0.0688 | 2.0621 |
| Si6 | x | 2.3317 | 3.4778 | -0.4756 | 0.1367 | -0.2487 | -0.4882 |
| Si6 | y | 3.5850 | 4.4475 | -0.3227 | 0.2647 | -0.9503 | -1.1942 |
| Si6 | z | 2.3463 | 1.5482 | 1.4769 | 0.5620 | 0.0898 | -2.3208 |
| Cl1 | x | -1.4329 | 0.1742 | -0.1096 | -0.0436 | -2.7220 | 0.0030 |
| Cl1 | y | -0.1751 | -0.2333 | 1.3444 | -2.6541 | 0.1009 | 0.3810 |
| Cl1 | z | -2.7657 | -2.9541 | -15.6055 | 0.6171 | -0.7320 | 0.1394 |
| Cl2 | x | 3.5075 | 1.8707 | 2.1100 | -0.4089 | -0.3224 | 1.8613 |
| Cl2 | y | 1.8747 | 6.1189 | 4.8477 | -2.1226 | -0.3296 | 1.1500 |
| Cl2 | z | -0.3854 | -2.2018 | -6.1761 | 3.2078 | 1.1769 | -0.2536 |
| Cl3 | x | -3.3100 | -1.5007 | -2.2486 | -0.1509 | 0.5796 | 1.8021 |
| Cl3 | y | 2.0561 | 5.3980 | 4.7333 | 1.0099 | -0.1747 | -0.8580 |
| Cl3 | z | 0.4414 | 1.2506 | 6.1166 | 2.8693 | -1.0703 | 0.0523 |
| Cl4 | x | -7.7064 | -2.1956 | -3.8442 | -0.0996 | -1.2521 | -0.0144 |
| Cl4 | y | -0.0294 | -0.0125 | -0.3495 | -0.2895 | -0.1402 | -1.9489 |
| Cl4 | z | -1.1809 | -0.5993 | -4.5401 | -0.3502 | -2.1908 | -0.1732 |
| Cl5 | x | 3.3100 | 1.5007 | 2.2486 | 0.1509 | -0.5796 | -1.8021 |
| Cl5 | y | -2.0561 | -5.3980 | -4.7333 | -1.0099 | 0.1747 | 0.8580 |
| Cl5 | z | -0.4414 | -1.2506 | -6.1166 | -2.8693 | 1.0703 | -0.0523 |
| Cl6 | x | 7.7064 | 2.1956 | 3.8442 | 0.0996 | 1.2521 | 0.0144 |
| Cl6 | y | 0.0294 | 0.0125 | 0.3495 | 0.2895 | 0.1402 | 1.9489 |
| Cl6 | z | 1.1809 | 0.5993 | 4.5401 | 0.3502 | 2.1908 | 0.1732 |
| Cl7 | x | -3.5075 | -1.8707 | -2.1100 | 0.4089 | 0.3224 | -1.8613 |
| Cl7 | y | -1.8747 | -6.1189 | -4.8477 | 2.1226 | 0.3296 | -1.1500 |
| Cl7 | z | 0.3854 | 2.2018 | 6.1761 | -3.2078 | -1.1769 | 0.2536 |
| Cl8 | x | 1.4329 | -0.1742 | 0.1096 | 0.0436 | 2.7220 | -0.0030 |
| Cl8 | y | 0.1751 | 0.2333 | -1.3444 | 2.6541 | -0.1009 | -0.3810 |
| Cl8 | z | 2.7657 | 2.9541 | 15.6055 | -0.6171 | 0.7320 | -0.1394 |
| Se1 | x | 7.0058 | 3.1729 | 0.9919 | 0.3814 | -2.7587 | -6.2951 |
| Se1 | y | -7.7116 | -17.2741 | -1.3985 | -2.0191 | -0.0514 | 2.2895 |
| Se1 | z | -9.5680 | -9.3745 | -10.4628 | -0.4028 | 0.9563 | 1.7845 |
| Se2 | x | 8.2368 | 4.2876 | 0.1911 | -0.1287 | -2.3478 | 6.3397 |
| Se2 | y | 7.3513 | 17.0021 | 1.3005 | -2.4988 | 0.5727 | 2.9675 |
| Se2 | z | -9.2385 | -10.4755 | -10.0819 | 0.5365 | -0.0455 | -1.3530 |
| Se3 | x | -7.0058 | -3.1729 | -0.9919 | -0.3814 | 2.7587 | 6.2951 |
| Se3 | y | 7.7116 | 17.2741 | 1.3985 | 2.0191 | 0.0514 | -2.2895 |
| Se3 | z | 9.5680 | 9.3745 | 10.4628 | 0.4028 | -0.9563 | -1.7845 |
| Se4 | x | -8.2368 | -4.2876 | -0.1911 | 0.1287 | 2.3478 | -6.3397 |
| Se4 | y | -7.3513 | -17.0021 | -1.3005 | 2.4988 | -0.5727 | -2.9675 |
| Se4 | z | 9.2385 | 10.4755 | 10.0819 | -0.5365 | 0.0455 | 1.3530 |
| Se5 | x | 12.1737 | 1.6473 | 1.5842 | 0.2144 | 1.7250 | -5.7835 |
| Se5 | y | -6.4106 | -14.2873 | -2.5888 | 2.1969 | 0.2935 | 3.5464 |
| Se5 | z | 3.8762 | 4.1387 | 8.8991 | -2.2199 | 1.3402 | -0.5641 |
| Se6 | x | 11.2455 | 1.7760 | 1.1495 | 0.2522 | 1.2725 | 6.0570 |
| Se6 | y | 6.3912 | 13.7847 | 1.8710 | 1.5729 | 0.2361 | 3.9535 |
| Se6 | z | 3.1438 | 3.0757 | 9.0082 | 2.4338 | 1.7356 | 1.3996 |
| Se7 | x | -11.2455 | -1.7760 | -1.1495 | -0.2522 | -1.2725 | -6.0570 |
| Se7 | y | -6.3912 | -13.7847 | -1.8710 | -1.5729 | -0.2361 | -3.9535 |
| Se7 | z | -3.1438 | -3.0757 | -9.0082 | -2.4338 | -1.7356 | -1.3996 |
| Se8 | x | -12.1737 | -1.6473 | -1.5842 | -0.2144 | -1.7250 | 5.7835 |
| Se8 | y | 6.4106 | 14.2873 | 2.5888 | -2.1969 | -0.2935 | -3.5464 |
| Se8 | z | -3.8762 | -4.1387 | -8.8991 | 2.2199 | -1.3402 | 0.5641 |

Summing over the atoms with a mode's eigenvector, over the roots of the masses, gives its Raman tensor, in Å²/√amu. A degenerate mode has one for each partner.

| cm⁻¹ | Symmetry | xx | yy | zz | yz | xz | xy |
| --- | --- | --- | --- | --- | --- | --- | --- |
| 45.7 | Ag | -0.010 | -0.021 | -0.104 | 0.024 | -0.084 | 0.094 |
| 46.4 | Ag | 0.607 | 0.036 | -0.402 | 0.013 | 0.147 | -0.060 |
| 49.3 | Ag | 0.417 | 0.078 | -0.361 | -0.055 | 0.093 | 0.063 |
| 50.9 | Ag | -0.253 | -0.126 | 0.036 | -0.009 | -0.040 | -0.131 |
| 55.5 | Ag | -0.296 | -0.146 | 0.323 | 0.063 | -0.079 | 0.382 |
| 58.2 | Ag | 0.141 | 0.086 | -0.200 | 0.078 | 0.011 | 0.801 |
| 62.7 | Ag | 0.023 | 0.164 | 0.068 | 0.044 | 0.085 | 0.399 |
| 64.9 | Ag | -0.092 | 0.107 | 0.094 | 0.029 | 0.092 | -0.252 |
| 71.8 | Ag | 0.498 | -0.457 | -0.204 | 0.027 | -0.634 | -0.080 |
| 90.0 | Ag | -0.116 | 0.017 | -0.063 | -0.326 | -0.016 | 0.427 |
| 95.6 | Ag | -2.523 | -0.553 | -0.414 | 0.001 | -0.173 | -0.086 |
| 109.1 | Ag | -0.021 | -0.010 | -0.017 | 0.535 | 0.031 | 0.135 |
| 125.5 | Ag | 0.943 | 2.649 | -0.698 | -0.044 | -0.074 | 0.033 |
| 146.2 | Ag | -0.040 | -0.142 | -0.010 | 0.244 | -0.001 | 0.214 |
| 147.6 | Ag | 0.177 | -0.390 | 0.153 | -0.176 | -0.705 | -0.127 |
| 151.7 | Ag | -0.149 | 0.090 | 0.120 | -0.958 | 0.066 | -0.427 |
| 157.6 | Ag | 0.027 | 0.311 | 0.915 | 0.014 | 0.186 | 0.013 |
| 182.9 | Ag | -0.101 | 0.030 | -0.065 | -0.090 | 0.025 | 1.900 |
| 216.8 | Ag | -0.883 | 0.208 | 1.726 | -0.257 | -0.276 | 0.134 |
| 219.6 | Ag | -0.113 | -0.146 | 0.487 | 0.702 | -0.018 | -0.528 |
| 220.6 | Ag | 0.301 | -0.759 | 0.882 | -0.041 | 0.454 | 0.116 |
| 237.6 | Ag | 3.274 | 4.392 | 2.737 | -0.071 | 0.080 | 0.117 |
| 240.7 | Ag | 0.285 | 0.413 | 0.328 | 0.166 | -0.165 | -0.446 |
| 348.4 | Ag | 0.161 | 2.059 | -0.790 | -0.070 | -0.243 | 0.084 |
| 360.3 | Ag | 0.125 | -0.052 | 0.022 | -0.206 | -0.011 | 0.664 |
| 374.7 | Ag | -0.996 | -0.242 | 0.224 | -0.064 | 0.110 | -0.016 |
| 414.1 | Ag | -2.034 | -2.057 | -4.121 | 0.191 | -0.131 | -0.032 |
| 439.2 | Ag | 0.023 | 0.044 | -0.034 | -0.259 | 0.050 | -0.317 |
| 468.0 | Ag | -0.106 | 0.085 | -0.033 | -0.080 | 0.004 | -0.574 |
| 485.4 | Ag | 1.923 | 2.137 | 0.345 | 0.037 | -0.353 | -0.074 |
| 590.5 | Ag | 0.717 | -0.598 | -0.354 | 0.200 | 0.400 | -0.102 |
| 591.5 | Ag | -0.358 | -0.409 | 1.492 | -0.015 | 0.180 | -0.080 |
| 603.0 | Ag | 0.067 | 0.055 | -0.150 | -0.659 | 0.035 | 0.440 |

## The lines of a powder

A powder sees only a tensor's mean a and its anisotropy γ, summed in squares over any partners. The activity, here for each primitive cell, is 45a² + 7γ², and the depolarisation ratio is 3γ²/(45a² + 4γ²), which is 0.75 unless the mode keeps the whole symmetry. For the strongest line, at 238 cm⁻¹ (Ag), a² = 12.0267 and γ² = 2.2135 Å⁴/amu, so 45a² + 7γ² = 556.69. A line's area is the activity times (ν₀ − ν)⁴ (n + 1)/ν, where ν₀ is the laser's 18,797 cm⁻¹ and n is the mode's occupation, here 0.471 at 300 K. As the share of the light that is sent straight back, this line's is 394 × 10⁻⁹ per cm and steradian.

| cm⁻¹ | Symmetry | a² | γ² | Activity (Å⁴/amu) | Depolarisation | Area (strongest = 100) | Kinetic energy and motion |
| --- | --- | --- | --- | --- | --- | --- | --- |
| 45.7 | Ag | 0.0020 | 0.0568 | 0.488 | 0.54 | 1.6 | Cl 86%; shifts SiCl₄ groups |
| 46.4 | Ag | 0.0065 | 0.845 | 6.20 | 0.69 | 20.2 | Se 48%, Cl 42% |
| 49.3 | Ag | 0.0020 | 0.504 | 3.61 | 0.72 | 10.5 | Cl 71%, Se 22% |
| 50.9 | Ag | 0.0130 | 0.119 | 1.42 | 0.34 | 3.9 | Cl 87%; turns SiCl₄ groups |
| 55.5 | Ag | 0.0016 | 0.781 | 5.54 | 0.73 | 12.9 | Cl 71%, Se 18% |
| 58.2 | Ag | 0.0001 | 2.04 | 14.3 | 0.75 | 30.4 | Se 72%, Cl 24% |
| 62.7 | Ag | 0.0072 | 0.521 | 3.97 | 0.65 | 7.3 | Cl 72%; shifts SiCl₄ groups |
| 64.9 | Ag | 0.0013 | 0.255 | 1.85 | 0.71 | 3.2 | Cl 89%; turns SiCl₄ groups |
| 71.8 | Ag | 0.0030 | 1.96 | 13.9 | 0.74 | 19.9 | Se 94% |
| 90.0 | Ag | 0.0029 | 0.882 | 6.30 | 0.72 | 6.0 | Se 90% |
| 95.6 | Ag | 1.35 | 4.29 | 90.9 | 0.16 | 77.4 | Se 83%, Si 16% |
| 109.1 | Ag | 0.0003 | 0.918 | 6.43 | 0.75 | 4.3 | Se 93% |
| 125.5 | Ag | 0.930 | 8.43 | 101 | 0.33 | 52.8 | Se 87% |
| 146.2 | Ag | 0.0041 | 0.329 | 2.49 | 0.66 | 1.0 | Se 81% |
| 147.6 | Ag | 0.0004 | 1.94 | 13.6 | 0.75 | 5.4 | Cl 99%; bends SiCl₄ groups |
| 151.7 | Ag | 0.0004 | 3.38 | 23.7 | 0.75 | 8.9 | Cl 95%; bends SiCl₄ groups |
| 157.6 | Ag | 0.175 | 0.722 | 12.9 | 0.20 | 4.6 | Se 87% |
| 182.9 | Ag | 0.0021 | 10.9 | 76.2 | 0.75 | 21.0 | Se 89% |
| 216.8 | Ag | 0.123 | 5.63 | 44.9 | 0.60 | 9.3 | Cl 83%, Si 17%; bends SiCl₄ groups |
| 219.6 | Ag | 0.0058 | 2.70 | 19.1 | 0.73 | 3.9 | Cl 84%, Si 16%; bends SiCl₄ groups |
| 220.6 | Ag | 0.0199 | 2.74 | 20.1 | 0.69 | 4.1 | Cl 83%, Si 16%; bends SiCl₄ groups |
| 237.6 | Ag | 12.0 | 2.21 | 557 | 0.01 | 100.0 | Se 99% |
| 240.7 | Ag | 0.117 | 0.773 | 10.7 | 0.28 | 1.9 | Se 99% |
| 348.4 | Ag | 0.227 | 6.53 | 55.9 | 0.54 | 5.6 | Si 78%, Se 22%; stretches Si–Se |
| 360.3 | Ag | 0.0010 | 1.48 | 10.4 | 0.74 | 1.0 | Si 84%, Se 16%; stretches Si–Se |
| 374.7 | Ag | 0.114 | 1.19 | 13.4 | 0.36 | 1.2 | Si 80%, Se 20%; stretches Si–Se |
| 414.1 | Ag | 7.49 | 4.47 | 368 | 0.04 | 28.8 | Cl 100%; stretches Si–Cl symmetrically |
| 439.2 | Ag | 0.0001 | 0.515 | 3.61 | 0.75 | 0.3 | Si 88%; stretches Si–Se |
| 468.0 | Ag | 0.0003 | 1.03 | 7.26 | 0.75 | 0.5 | Si 86%; stretches Si–Se |
| 485.4 | Ag | 2.16 | 3.27 | 120 | 0.09 | 7.5 | Si 88%; stretches Si–Se |
| 590.5 | Ag | 0.0061 | 2.10 | 15.0 | 0.73 | 0.7 | Si 66%, Cl 34%; stretches Si–Cl out of phase |
| 591.5 | Ag | 0.0584 | 3.64 | 28.1 | 0.64 | 1.4 | Si 66%, Cl 34%; stretches Si–Cl out of phase |
| 603.0 | Ag | 0.0001 | 1.93 | 13.5 | 0.75 | 0.6 | Si 67%, Cl 33%; stretches Si–Cl out of phase |

The Raman tensors are static ones, which hold for a laser well below the crystal's electronic transitions. On its k-mesh, r²SCAN+rVV10 gives a gap of 2.96 eV and a smallest direct gap of 3.05 eV. The r²SCAN run for the field gives a gap of 3.04 eV on its own mesh. The laser's 2.33 eV is 0.63 eV below the smallest calculated gap, where the approach to resonance can already strengthen some lines more than others.

These gaps are only a guide to where absorption starts, since semilocal functionals tend to make gaps too small, a k-mesh can miss the band edges, and excitons are left out. The modes' frequencies and symmetries don't depend on the laser, but the strengths are those of scattering far from resonance, and a spectrum measured with this laser may have different ones.

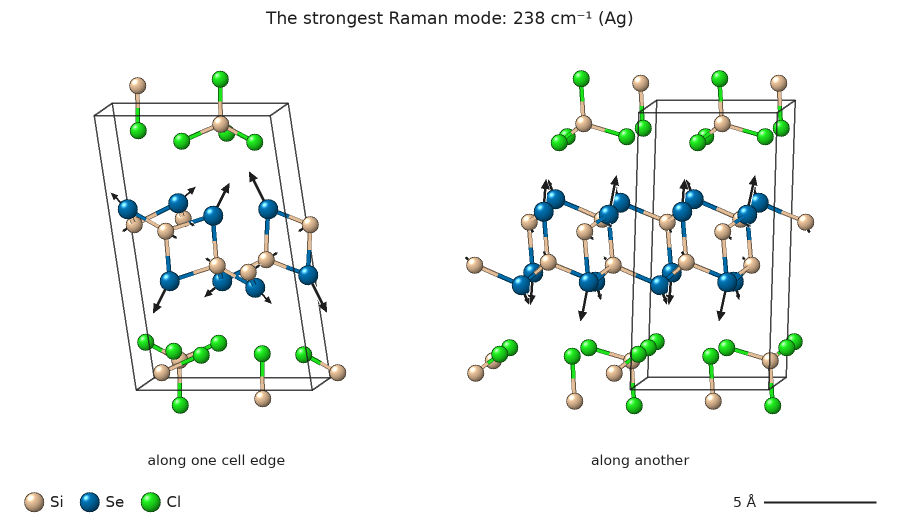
The strongest Raman mode of polymorph S1 of Se4Si3Cl4, at 238 cm⁻¹ (Ag). Its kinetic energy and motion: Se 99%. The arrows give the atoms' displacements, much enlarged and seen along two edges of the cell. Those under 15% of the largest are left out.

With each line a Lorentzian of 6 cm⁻¹, an assumed width, the spectrum's peaks are as follows, in % of the tallest.

| cm⁻¹ | Height |
| --- | --- |
| 47 | 33.2 |
| 58 | 44.8 |
| 72 | 24.9 |
| 96 | 79.2 |
| 109 | 10.3 |
| 126 | 53.6 |
| 152 | 13.3 |
| 183 | 21.6 |
| 218 | 15.9 |
| 238 | 100.0 |
| 348 | 5.8 |
| 360 | 1.6 |
| 375 | 1.6 |
| 414 | 28.5 |
| 438 | 0.8 |
| 468 | 0.8 |
| 485 | 7.5 |
| 591 | 2.1 |
| 603 | 0.8 |

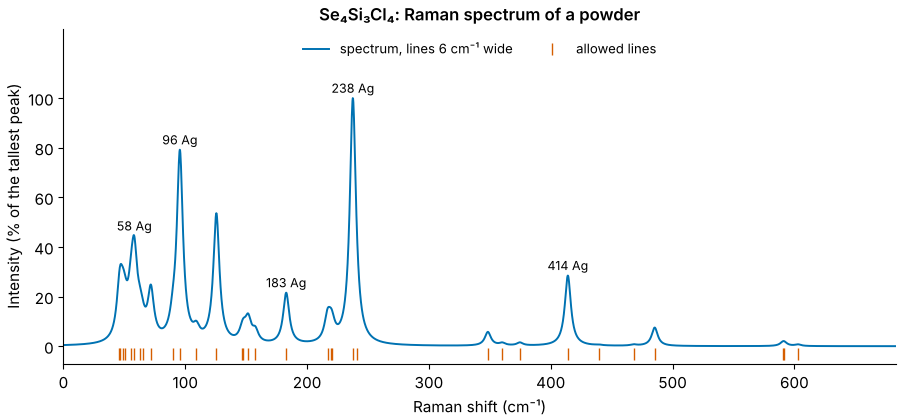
The Stokes Raman spectrum of a powder of polymorph S1 of Se4Si3Cl4, for a laser at 532 nm and 300 K, with resonance left out, with an assumed width of 6 cm⁻¹. The ticks mark every real line that symmetry allows.

## Error bars

The program's estimate of 0.341 Å² is 2% of the largest slope, 17.3 Å². An area goes as a slope's square, so the strongest lines' areas are within about 4%, and weak lines' less well.

The error bars are numerical, and rounded up. They leave out the functional's own error, which is usually the larger, and all effects of temperature.

```
Our DFT code, r²SCAN, the Raman tensors by third-order perturbation theory: 22 atoms (P-1 at rest), 3×2×2 k-points, 500 eV, 15 s on one NVIDIA H100 GPU
```

## Limits

The polarisability is the static one. Widths are assumed, and overtones and longitudinal lines are left out.
